# Raman spectra of a single crystal: Cs3ReS3F, polymorph S3

The nominal charges in Cs3ReS3F are Cs +1, Re +4, S -2 and F -1.

The modes are from r²SCAN+rVV10, and the response to a field from r²SCAN, in our DFT code.

A single crystal shows a mode's Raman tensor entry by entry. With the laser polarised along i and the analyser along j, a line's area goes as the square of the entry ij, summed over a degenerate mode's partners, times (ν₀ − ν)⁴ (n + 1)/ν, as in a powder. So turning the crystal sorts the lines by symmetry. The tensors are those calculated for the Raman spectrum, in the Cartesian axes of the relaxed cell, and are printed in its log.

The largest area is that of the mode at 171 cm⁻¹ (A′) in the geometry yy, where the squared entry is 21.3899 Å⁴/amu. With that as 100, at 532 nm and 300 K, the areas are:

| cm⁻¹ | Symmetry | xx | yy | zz | yz | xz | xy |
| --- | --- | --- | --- | --- | --- | --- | --- |
| 23.8 | A′ | 25.0 | 27.6 | 7.9 | 0.0 | 16.0 | 0.0 |
| 40.2 | A″ | 0.0 | 0.0 | 0.0 | 0.0 | 0.0 | 0.9 |
| 41.1 | A′ | 0.9 | 2.2 | 1.8 | 0.0 | 0.4 | 0.0 |
| 44.0 | A″ | 0.0 | 0.0 | 0.0 | 1.1 | 0.0 | 0.1 |
| 45.8 | A′ | 0.5 | 0.1 | 15.2 | 0.0 | 1.4 | 0.0 |
| 49.2 | A′ | 1.3 | 0.5 | 0.6 | 0.0 | 1.0 | 0.0 |
| 53.0 | A″ | 0.0 | 0.0 | 0.0 | 0.1 | 0.0 | 0.5 |
| 57.9 | A′ | 0.1 | 0.4 | 0.1 | 0.0 | 1.1 | 0.0 |
| 63.6 | A′ | 1.3 | 0.0 | 0.2 | 0.0 | 0.5 | 0.0 |
| 64.2 | A″ | 0.0 | 0.0 | 0.0 | 1.6 | 0.0 | 0.1 |
| 66.6 | A′ | 2.7 | 0.5 | 0.4 | 0.0 | 0.0 | 0.0 |
| 70.3 | A″ | 0.0 | 0.0 | 0.0 | 0.2 | 0.0 | 0.1 |
| 70.8 | A′ | 0.1 | 0.4 | 0.7 | 0.0 | 1.5 | 0.0 |
| 73.0 | A′ | 1.6 | 0.3 | 0.0 | 0.0 | 0.0 | 0.0 |
| 74.4 | A″ | 0.0 | 0.0 | 0.0 | 0.4 | 0.0 | 1.3 |
| 78.3 | A′ | 0.1 | 6.0 | 1.2 | 0.0 | 0.2 | 0.0 |
| 81.9 | A′ | 0.1 | 1.2 | 0.4 | 0.0 | 0.3 | 0.0 |
| 84.9 | A″ | 0.0 | 0.0 | 0.0 | 0.3 | 0.0 | 0.0 |
| 90.6 | A″ | 0.0 | 0.0 | 0.0 | 0.0 | 0.0 | 2.0 |
| 99.6 | A′ | 0.0 | 3.1 | 0.4 | 0.0 | 0.1 | 0.0 |
| 108.6 | A′ | 0.4 | 8.0 | 5.2 | 0.0 | 0.5 | 0.0 |
| 113.8 | A″ | 0.0 | 0.0 | 0.0 | 0.0 | 0.0 | 0.3 |
| 118.2 | A″ | 0.0 | 0.0 | 0.0 | 0.1 | 0.0 | 0.0 |
| 139.8 | A′ | 0.1 | 39.7 | 2.7 | 0.0 | 1.6 | 0.0 |
| 144.9 | A″ | 0.0 | 0.0 | 0.0 | 1.6 | 0.0 | 0.3 |
| 145.4 | A′ | 5.9 | 0.0 | 2.9 | 0.0 | 3.3 | 0.0 |
| 150.2 | A′ | 0.3 | 14.5 | 6.9 | 0.0 | 2.8 | 0.0 |
| 160.5 | A″ | 0.0 | 0.0 | 0.0 | 15.4 | 0.0 | 0.9 |
| 165.0 | A′ | 10.2 | 5.0 | 17.6 | 0.0 | 1.2 | 0.0 |
| 171.4 | A′ | 2.3 | 100.0 | 3.2 | 0.0 | 0.0 | 0.0 |
| 172.5 | A″ | 0.0 | 0.0 | 0.0 | 1.7 | 0.0 | 23.5 |
| 181.5 | A″ | 0.0 | 0.0 | 0.0 | 0.6 | 0.0 | 1.1 |
| 182.3 | A′ | 0.3 | 0.8 | 0.4 | 0.0 | 16.2 | 0.0 |
| 185.9 | A″ | 0.0 | 0.0 | 0.0 | 0.3 | 0.0 | 1.1 |
| 190.2 | A″ | 0.0 | 0.0 | 0.0 | 0.0 | 0.0 | 0.0 |
| 191.0 | A′ | 19.8 | 5.0 | 15.6 | 0.0 | 1.0 | 0.0 |
| 191.8 | A″ | 0.0 | 0.0 | 0.0 | 0.4 | 0.0 | 0.0 |
| 216.9 | A′ | 0.0 | 0.1 | 0.1 | 0.0 | 0.0 | 0.0 |
| 262.6 | A′ | 1.6 | 45.3 | 3.5 | 0.0 | 0.1 | 0.0 |
| 426.4 | A″ | 0.0 | 0.0 | 0.0 | 0.9 | 0.0 | 0.2 |
| 432.7 | A″ | 0.0 | 0.0 | 0.0 | 0.3 | 0.0 | 1.6 |
| 436.2 | A′ | 0.9 | 0.1 | 0.2 | 0.0 | 0.7 | 0.0 |
| 443.5 | A′ | 1.5 | 0.3 | 2.5 | 0.0 | 0.1 | 0.0 |
| 444.1 | A″ | 0.0 | 0.0 | 0.0 | 0.0 | 0.0 | 0.0 |
| 457.2 | A′ | 16.9 | 0.1 | 12.5 | 0.0 | 0.0 | 0.0 |

The polar modes' values are for transverse waves, and a geometry that makes a longitudinal or an oblique wave would shift them.

The Raman tensors are static ones, which hold for a laser well below the crystal's electronic transitions. On its k-mesh, r²SCAN+rVV10 gives a gap of 1.25 eV and a smallest direct gap of 1.49 eV. The r²SCAN run for the field gives a gap of 1.37 eV on its own mesh. HSE06 gives 1.84 eV, on the mesh of its run in a field. The laser's 2.33 eV is above every gap calculated here, so the crystal is likely to absorb the light and scatter it resonantly.

These gaps are only a guide to where absorption starts, since semilocal functionals tend to make gaps too small, a k-mesh can miss the band edges, and excitons are left out. The modes' frequencies and symmetries don't depend on the laser, but the strengths are those of scattering far from resonance, and a spectrum measured with this laser may have different ones.

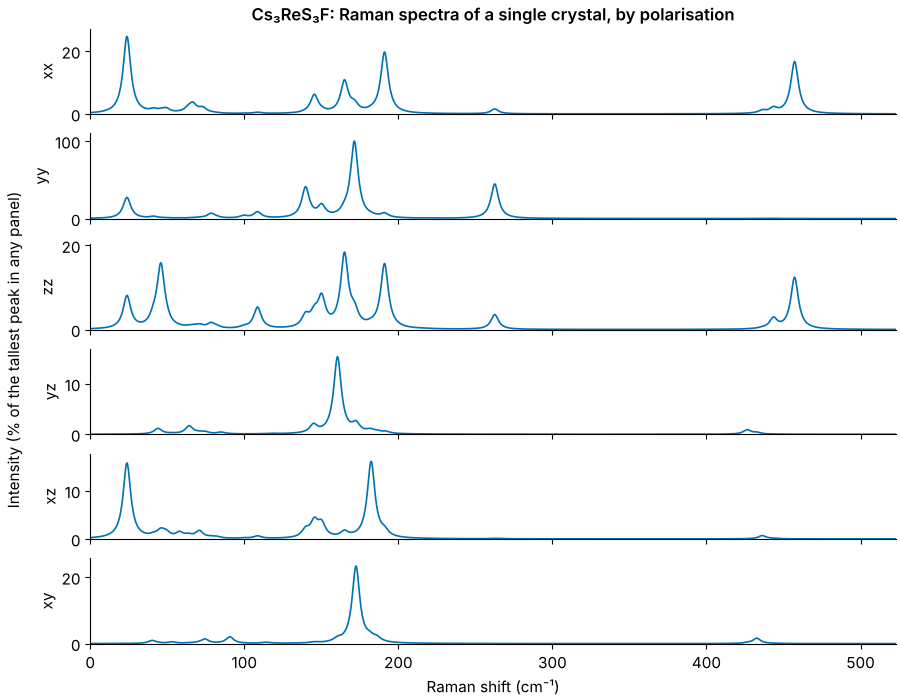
The Raman spectra of a single crystal of polymorph S3 of Cs3ReS3F at 532 nm and 300 K, with resonance left out. Each panel's two letters are the Cartesian axes along which the incoming and the scattered light are polarised, and each has its own scale. Lines are drawn 6 cm⁻¹ wide.
